# Isotope shifts of the vibrations: Na8Li7Ga7Cu8Br30, polymorph S4

The nominal charges in Na8Li7Ga7Cu8Br30 are Na +1, Li +1, Ga +1, Cu +1 and Br -1.

The modes are from r²SCAN+rVV10, in our DFT code.

Changing an isotope changes the masses and leaves the force constants alone, so the shifts show which atoms each line belongs to. The dynamical matrix was built again from the force constants that were calculated for the vibrations at Γ, with each of the elements below in turn given another mass, and modes were paired by the overlap of their eigenvectors. A star marks a pair whose squared overlap is under 0.7, where the new mass mixes neighbouring modes and the shift means little. The masses are physical constants.

| Element | Usual mass (amu) | Substituted mass (amu) |
| --- | --- | --- |
| Li | 6.940 | 6.015 |
| Cu | 63.546 | 64.928 |
| Ga | 69.723 | 70.925 |
| Br | 79.904 | 80.916 |

| cm⁻¹ | Symmetry | Li's share (%), and shift with ⁶Li (cm⁻¹) | Cu's share (%), and shift with ⁶⁵Cu (cm⁻¹) | Ga's share (%), and shift with ⁷¹Ga (cm⁻¹) | Br's share (%), and shift with ⁸¹Br (cm⁻¹) |
| --- | --- | --- | --- | --- | --- |
| 23.3 | A | 1, 0.01 | 48, -0.12 | 14, -0.03 | 34, -0.05 |
| 27.5 | A | 2, 0.03 | 26, -0.08 | 32, -0.08 | 39, -0.07 |
| 29.5 | A | 1, 0.02 | 35, -0.11 | 28, -0.07 | 35, -0.06 |
| 30.7 | A | 1, 0.02 | 37, -0.12 | 11, -0.03 | 45, -0.09 |
| 32.5 | A | 1, 0.03 | 26, -0.09 | 15, -0.04 | 55, -0.11 |
| 34.5 | A | 2, 0.05 | 23, -0.09 | 30, -0.09 | 43, -0.09 |
| 35.2 | A | 3, 0.07 | 24, -0.09 | 12, -0.04 | 58, -0.13 |
| 37.3 | A | 3, 0.07 | 17, -0.07 | 12, -0.04 | 64, -0.15 |
| 37.7 | A | 2, 0.06 | 16, -0.06 | 18, -0.06 | 62, -0.15 |
| 38.5 | A | 1, 0.03 | 12, -0.05 | 22, -0.07 | 60, -0.15 |
| 39.9 | A | 3, 0.07 | 11, -0.05 | 23, -0.08 | 57, -0.14 |
| 40.2 | A | 1, 0.03 | 24, -0.11 | 20, -0.07 | 53, -0.13 |
| 40.7 | A | 1, 0.02 | 22, -0.09 | 9, -0.03 | 63, -0.16 |
| 41.3 | A | 2, 0.05 | 38, -0.17 | 9, -0.03 | 48, -0.13 |
| 43.3 | A | 1, 0.02 | 16, -0.07 | 29, -0.11 | 49, -0.14 |
| 44.2 | A | 2, 0.04 | 30, -0.14 | 13, -0.05 | 53, -0.15 |
| 44.8 | A | 3, 0.09 | 12, -0.06 | 27, -0.10 | 52, -0.15 |
| 45.9 | A | 1, 0.03 | 27, -0.13 | 22, -0.09 | 48, -0.14 |
| 46.9 | A | 3, 0.09 | 19, -0.10 | 15, -0.06 | 59, -0.18 |
| 47.3 | A | 1, 0.03 | 20, -0.10 | 11, -0.04 | 63, -0.19 |
| 48.4 | A | 2, 0.06 | 18, -0.09 | 10, -0.04 | 63, -0.19 |
| 48.9 | A | 1, 0.04 | 14, -0.07 | 13, -0.05 | 63, -0.19 |
| 49.9 | A | 2, 0.06 | 20, -0.11 | 20, -0.09 | 55, -0.17 |
| 50.2 | A | 2, 0.06 | 21, -0.11 | 14, -0.06 | 59, -0.19 |
| 51.3 | A | 2, 0.06 | 18, -0.10 | 17, -0.07 | 57, -0.19 |
| 52.7 | A | 2, 0.07 | 19, -0.11 | 19, -0.08 | 55, -0.18 |
| 53.6 | A | 3, 0.10 | 20, -0.11 | 17, -0.08 | 55, -0.19 |
| 54.0 | A | 1, 0.04 | 13, -0.08 | 28, -0.13 | 53, -0.18 |
| 54.5 | A | 1, 0.05 | 19, -0.11 | 12, -0.06 | 62, -0.21 |
| 55.0 | A | 1, 0.04 | 20, -0.12 | 9, -0.04 | 63, -0.22 |
| 55.7 | A | 2, 0.06 | 20, -0.12 | 8, -0.04 | 63, -0.22 |
| 56.3 | A | 3, 0.12 | 25, -0.15 | 16, -0.08 | 52, -0.18 |
| 56.6 | A | 2, 0.08 | 18, -0.11 | 9, -0.05 | 64, -0.23 |
| 57.6 | A | 2, 0.08 | 12, -0.07 | 21, -0.11 | 60, -0.22 |
| 57.9 | A | 1, 0.05 | 15, -0.09 | 16, -0.08 | 61, -0.22 |
| 58.5 | A | 1, 0.04 | 13, -0.08 | 12, -0.06 | 66, -0.24 |
| 59.5 | A | 3, 0.12 | 19, -0.12 | 11, -0.06 | 61, -0.23 |
| 60.3 | A | 2, 0.10 | 20, -0.13 | 4, -0.02 | 66, -0.25 |
| 61.0 | A | 2, 0.07 | 14, -0.09 | 20, -0.10 | 57, -0.22 |
| 62.8 | A | 1, 0.05 | 13, -0.09 | 17, -0.09 | 63, -0.25 |
| 63.3 | A | 2, 0.07 | 14, -0.09 | 14, -0.08 | 66, -0.26 |
| 64.2 | A | 1, 0.05 | 15, -0.10 | 11, -0.06 | 67, -0.27 |
| 65.2 | A | 2, 0.08 | 6, -0.04 | 9, -0.05 | 77, -0.32 |
| 66.0 | A | 1, 0.05 | 11, -0.08 | 9, -0.05 | 74, -0.31 |
| 66.3 | A | 3, 0.11 | 16, -0.12 | 10, -0.06 | 63, -0.26 |
| 66.7 | A | 2, 0.08 | 12, -0.09 | 23, -0.14 | 58, -0.25 |
| 67.0 | A | 3, 0.14 | 10, -0.07 | 14, -0.07 | 68, -0.28 |
| 68.6 | A | 3, 0.11 | 16, -0.12 | 16, -0.10 | 60, -0.26 |
| 69.2 | A | 2, 0.09 | 10, -0.08 | 18, -0.10 | 65, -0.28 |
| 69.9 | A | 4, 0.19 | 10, -0.08 | 10, -0.06 | 71, -0.31 |
| 70.9 | A | 2, 0.09 | 7, -0.06 | 15, -0.09 | 72, -0.32 |
| 71.1 | A | 4, 0.19 | 7, -0.05 | 13, -0.08 | 69, -0.31 |
| 72.0 | A | 2, 0.12 | 9, -0.07 | 10, -0.06 | 75, -0.34 |
| 72.2 | A | 3, 0.13 | 12, -0.09 | 15, -0.09 | 66, -0.30 |
| 73.3 | A | 1, 0.06 | 16, -0.13 | 22, -0.14 | 56, -0.26 |
| 74.0 | A | 2, 0.10 | 19, -0.15 | 12, -0.08 | 65, -0.30 |
| 74.6 | A | 2, 0.10 | 8, -0.06 | 14, -0.09 | 72, -0.33 |
| 75.4 | A | 2, 0.09 | 10, -0.08 | 16, -0.11 | 67, -0.32 |
| 76.2 | A | 2, 0.09 | 8, -0.07 | 11, -0.07 | 75, -0.36 |
| 76.4 | A | 6, 0.31 | 6, -0.05 | 8, -0.05 | 78, -0.37 |
| 77.7 | A | 3, 0.15 | 13, -0.11 | 8, -0.05 | 73, -0.36 |
| 77.9 | A | 1, 0.04 | 7, -0.06 | 12, -0.09 | 76, -0.38 |
| 78.2 | A | 2, 0.15 | 9, -0.07 | 14, -0.08 | 68, -0.33 |
| 79.4 | A | 2, 0.12 | 5, -0.04 | 16, -0.11 | 68, -0.34 |
| 80.5 | A | 4, 0.24 | 10, -0.09 | 8, -0.05 | 74, -0.38 |
| 81.1 | A | 1, 0.07 | 5, -0.04 | 16, -0.11 | 69, -0.35 |
| 82.5 | A | 1, 0.05 | 22, -0.24 | 9, -0.07 | 66, -0.40* |
| 82.6 | A | 1, 0.07 | 10, -0.05 | 11, -0.07 | 72, -0.32* |
| 83.0 | A | 4, 0.21 | 2, -0.02 | 17, -0.12 | 72, -0.37 |
| 83.6 | A | 1, 0.08 | 9, -0.08 | 8, -0.06 | 77, -0.40 |
| 85.9 | A | 1, 0.04 | 10, -0.09 | 14, -0.10 | 72, -0.39 |
| 87.1 | A | 4, 0.20 | 9, -0.08 | 14, -0.10 | 68, -0.37 |
| 88.0 | A | 3, 0.19 | 8, -0.07 | 14, -0.10 | 71, -0.39 |
| 88.4 | A | 1, 0.09 | 7, -0.07 | 10, -0.07 | 78, -0.43 |
| 89.6 | A | 5, 0.32 | 11, -0.10 | 10, -0.07 | 69, -0.39 |
| 91.1 | A | 2, 0.11 | 8, -0.08 | 8, -0.06 | 78, -0.45 |
| 91.7 | A | 1, 0.07 | 8, -0.08 | 10, -0.08 | 74, -0.43 |
| 92.9 | A | 2, 0.11 | 6, -0.06 | 4, -0.03 | 83, -0.49 |
| 93.1 | A | 4, 0.21 | 6, -0.06 | 5, -0.04 | 78, -0.46 |
| 93.5 | A | 1, 0.08 | 8, -0.08 | 10, -0.08 | 77, -0.45 |
| 95.2 | A | 3, 0.19 | 13, -0.13 | 11, -0.09 | 69, -0.41 |
| 95.9 | A | 2, 0.16 | 5, -0.05 | 11, -0.09 | 77, -0.46 |
| 96.8 | A | 1, 0.07 | 7, -0.07 | 13, -0.11 | 72, -0.43 |
| 98.1 | A | 4, 0.23 | 4, -0.04 | 5, -0.04 | 63, -0.39 |
| 99.0 | A | 3, 0.22 | 7, -0.07 | 9, -0.07 | 76, -0.47 |
| 100.8 | A | 2, 0.14 | 3, -0.03 | 8, -0.07 | 81, -0.51 |
| 102.0 | A | 4, 0.21 | 3, -0.03 | 6, -0.06 | 76, -0.49 |
| 103.0 | A | 2, 0.12 | 3, -0.04 | 10, -0.09 | 80, -0.52 |
| 103.6 | A | 6, 0.29 | 7, -0.07 | 10, -0.09 | 67, -0.44 |
| 104.5 | A | 5, 0.34 | 4, -0.05 | 8, -0.07 | 73, -0.47 |
| 105.5 | A | 4, 0.37 | 6, -0.07 | 17, -0.15 | 70, -0.46 |
| 107.2 | A | 2, 0.11 | 11, -0.12 | 6, -0.06 | 76, -0.52 |
| 108.4 | A | 9, 0.47* | 4, -0.05 | 7, -0.06 | 73, -0.50 |
| 108.6 | A | 9, 0.86* | 4, -0.05 | 6, -0.05 | 68, -0.46 |
| 110.3 | A | 3, 0.30 | 12, -0.15 | 11, -0.11 | 66, -0.46 |
| 112.4 | A | 4, 0.28 | 11, -0.13 | 7, -0.07 | 71, -0.50 |
| 113.9 | A | 3, 0.24 | 5, -0.06 | 7, -0.07 | 56, -0.41 |
| 114.6 | A | 6, 0.43 | 9, -0.11 | 5, -0.05 | 55, -0.39 |
| 116.3 | A | 12, 0.77 | 10, -0.13 | 6, -0.06 | 64, -0.47 |
| 117.1 | A | 2, 0.17 | 7, -0.08 | 9, -0.09 | 53, -0.40 |
| 117.8 | A | 3, 0.20 | 11, -0.13 | 8, -0.08 | 64, -0.47 |
| 118.8 | A | 6, 0.62 | 20, -0.25 | 7, -0.07 | 57, -0.43 |
| 119.9 | A | 1, 0.13 | 12, -0.15 | 9, -0.09 | 46, -0.35 |
| 122.0 | A | 6, 0.42 | 7, -0.10 | 6, -0.06 | 35, -0.27 |
| 123.8 | A | 7, 0.70 | 6, -0.09 | 11, -0.12 | 42, -0.33 |
| 125.4 | A | 1, 0.12 | 6, -0.08 | 6, -0.07 | 67, -0.52 |
| 127.9 | A | 11, 0.64 | 6, -0.09 | 16, -0.18 | 39, -0.32 |
| 129.3 | A | 5, 0.27* | 15, -0.22 | 10, -0.11 | 58, -0.48 |
| 129.8 | A | 5, 0.71* | 5, -0.07 | 7, -0.08 | 40, -0.31 |
| 130.9 | A | 6, 0.55* | 7, -0.10 | 8, -0.09 | 39, -0.32 |
| 131.8 | A | 2, 0.57* | 14, -0.20 | 8, -0.08 | 59, -0.48 |
| 133.0 | A | 4, 0.40 | 4, -0.06 | 9, -0.10 | 36, -0.30 |
| 133.8 | A | 2, 0.22 | 8, -0.12 | 9, -0.10 | 50, -0.41 |
| 135.8 | A | 4, 0.30 | 16, -0.24 | 15, -0.17 | 58, -0.49 |
| 136.7 | A | 4, 0.33 | 6, -0.09 | 9, -0.10 | 41, -0.35 |
| 137.3 | A | 4, 0.35 | 9, -0.14 | 8, -0.10 | 43, -0.38 |
| 139.6 | A | 4, 0.36 | 6, -0.10 | 4, -0.05 | 41, -0.36 |
| 140.2 | A | 6, 0.57 | 6, -0.09 | 7, -0.08 | 30, -0.26 |
| 141.4 | A | 11, 0.65 | 10, -0.15 | 7, -0.09 | 48, -0.44 |
| 143.1 | A | 25, 1.93* | 10, -0.14 | 8, -0.09 | 42, -0.37 |
| 145.0 | A | 8, 1.15* | 13, -0.20 | 9, -0.11 | 37, -0.33 |
| 146.1 | A | 7, 0.69 | 7, -0.10 | 3, -0.04 | 30, -0.27 |
| 146.6 | A | 7, 0.81* | 12, -0.19 | 15, -0.19 | 59, -0.55 |
| 149.5 | A | 4, 0.44 | 11, -0.18 | 13, -0.17 | 44, -0.41 |
| 150.1 | A | 5, 0.52 | 12, -0.19 | 12, -0.15 | 40, -0.38 |
| 150.8 | A | 5, 0.66 | 10, -0.15 | 13, -0.18 | 40, -0.38 |
| 152.7 | A | 8, 0.88 | 9, -0.14 | 22, -0.28 | 43, -0.41 |
| 154.5 | A | 2, 0.21 | 8, -0.13 | 8, -0.11 | 54, -0.51 |
| 156.4 | A | 9, 0.78 | 12, -0.20 | 28, -0.37 | 35, -0.34 |
| 158.5 | A | 14, 0.96 | 13, -0.23 | 9, -0.12 | 44, -0.43 |
| 160.2 | A | 24, 2.01 | 11, -0.19 | 9, -0.13 | 36, -0.36 |
| 161.4 | A | 17, 2.34* | 10, -0.18 | 18, -0.27 | 35, -0.36 |
| 162.5 | A | 7, -0.11* | 10, -0.17 | 13, -0.16 | 44, -0.45 |
| 164.5 | A | 18, 1.37* | 5, -0.09 | 8, -0.12 | 57, -0.62 |
| 165.0 | A | 21, 2.69* | 8, -0.14 | 3, -0.04 | 48, -0.47 |
| 166.4 | A | 20, 1.83 | 2, -0.04 | 3, -0.05 | 16, -0.17 |
| 167.3 | A | 12, 2.64* | 18, -0.32 | 27, -0.37 | 26, -0.26 |
| 168.6 | A | 16, 2.61* | 3, -0.06 | 4, -0.06 | 52, -0.53 |
| 173.2 | A | 12, 1.29 | 36, -0.68 | 4, -0.05 | 38, -0.42 |
| 176.5 | A | 7, 0.68 | 22, -0.43 | 25, -0.39 | 25, -0.27 |
| 177.9 | A | 17, 3.05* | 15, -0.28 | 10, -0.13 | 25, -0.27 |
| 179.6 | A | 25, 2.67* | 15, -0.30 | 6, -0.10 | 18, -0.21 |
| 182.0 | A | 24, 2.60* | 12, -0.26 | 7, -0.11 | 27, -0.31 |
| 183.6 | A | 12, 0.43* | 20, -0.40 | 3, -0.04 | 27, -0.31 |
| 184.6 | A | 37, 11.86* | 15, -0.27 | 3, -0.05 | 28, -0.32 |
| 185.8 | A | 23, 1.51* | 18, -0.39 | 4, -0.07 | 23, -0.28 |
| 187.0 | A | 12, 0.76* | 21, -0.42 | 9, -0.14 | 24, -0.28 |
| 189.0 | A | 8, -0.45* | 29, -0.56 | 3, -0.05 | 42, -0.51 |
| 190.0 | A | 9, 0.35* | 21, -0.50 | 1, -0.03 | 32, -0.38 |
| 190.4 | A | 23, 0.96* | 25, -0.41 | 10, -0.15 | 27, -0.31 |
| 192.1 | A | 63, 10.59* | 4, -0.08 | 3, -0.05 | 13, -0.15 |
| 193.5 | A | 15, 0.96* | 12, -0.25 | 7, -0.12 | 21, -0.25 |
| 196.8 | A | 4, 0.75* | 41, -0.88 | 1, -0.02 | 37, -0.45 |
| 197.5 | A | 9, 3.24* | 30, -0.64 | 2, -0.04 | 28, -0.35 |
| 198.4 | A | 4, 0.27 | 8, -0.12 | 3, -0.05 | 21, -0.25 |
| 202.9 | A | 31, 4.67* | 11, -0.22 | 2, -0.04 | 20, -0.25 |
| 207.2 | A | 46, 9.23* | 9, -0.19 | 3, -0.06 | 15, -0.19 |
| 209.8 | A | 39, 3.21* | 30, -0.73 | 6, -0.11 | 19, -0.26 |
| 212.3 | A | 35, 3.85* | 30, -0.67 | 12, -0.23 | 14, -0.18 |
| 216.9 | A | 22, 8.02* | 33, -0.92 | 15, -0.31 | 22, -0.32 |
| 218.1 | A | 26, 0.28* | 33, -0.64 | 6, -0.10 | 26, -0.33 |
| 220.5 | A | 34, 3.24* | 26, -0.63 | 21, -0.42 | 15, -0.21 |
| 221.1 | A | 37, 7.59* | 21, -0.42 | 15, -0.23 | 15, -0.20 |
| 227.7 | A | 68, 12.70* | 6, -0.15 | 9, -0.18 | 8, -0.11 |
| 232.1 | A | 51, 5.64* | 11, -0.29 | 24, -0.51 | 8, -0.12 |
| 233.4 | A | 30, 5.52* | 7, -0.17 | 17, -0.30 | 12, -0.17 |
| 236.5 | A | 55, 14.26* | 5, -0.15 | 11, -0.27 | 5, -0.07 |
| 239.0 | A | 29, 8.05* | 15, -0.36 | 33, -0.63 | 7, -0.11 |
| 244.2 | A | 7, -0.13 | 44, -1.15 | 40, -0.84 | 6, -0.10 |
| 246.0 | A | 64, 14.27 | 7, -0.16 | 17, -0.32 | 7, -0.10 |
| 250.9 | A | 86, 16.48 | 3, -0.07 | 2, -0.03 | 6, -0.09 |
| 262.7 | A | 88, 17.46 | 1, -0.01 | 4, -0.09 | 3, -0.05 |
| 278.7 | A | 94, 19.54 | 0, -0.01 | 1, -0.03 | 3, -0.06 |
| 282.1 | A | 92, 19.38 | 0, -0.01 | 2, -0.05 | 4, -0.07 |
| 289.0 | A | 93, 20.09 | 0, -0.01 | 0, -0.01 | 3, -0.05 |
| 303.0 | A | 94, 21.30 | 0, 0.00 | 2, -0.06 | 2, -0.05 |
| 346.9 | A | 96, 24.74 | 0, -0.01 | 0, 0.00 | 3, -0.06 |

For a small change of mass, or a mode that the element dominates, and unless the mode mixes with a near one of its own symmetry, a shift is close to ω[√(1 − s(1 − m/m′)) − 1], where m and m′ are the two masses and s is the element's share of the kinetic energy. That is exact for a diatomic molecule, and for any mode to first order in the change of mass. For the mode at 347 cm⁻¹ (A) with ⁶Li that is 346.9 × [√(1 − 0.960 × -0.1538) − 1] = 24.72 cm⁻¹, against 24.74 from the whole matrix. The shifts are harmonic, and leave out the change of volume and the disorder of a mixture of isotopes.

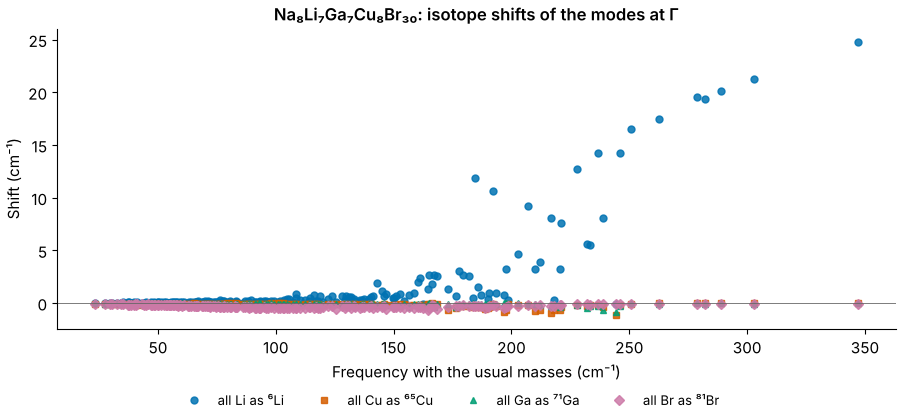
How far each real mode at Γ of polymorph S4 of Na8Li7Ga7Cu8Br30 moves when all atoms of one element are given another isotope's mass.
